# Powder patterns and thermal motion: BeCr2Pt2F12, polymorph S10

DFT here is VASP in r²SCAN+rVV10.

The nominal charges in BeCr2Pt2F12 are Be +2, Cr +3, Pt +2 and F -1.

The phonons here are calculated in the learned interatomic potential that was used for the structure search.

A powder pattern is how a laboratory would recognise the phase. The lines' places follow from the cell by Bragg's law, λ = 2d sin θ, and their strengths from the structure factor F = Σ f·exp(−2π² g·U·g)·exp(2πi g·r), summed over the atoms. Here g is the reciprocal vector of length 1/d, r an atom's place, U its tensor of mean square displacements, and f its scattering strength. For X-rays f starts at the atomic number and falls with sin θ/λ, and for neutrons it's a fixed length, which doesn't grow with the atomic number. Both come from standard tables for neutral, natural atoms. The wavelength is set to λ = 1.5406 Å (copper Kα₁) throughout.

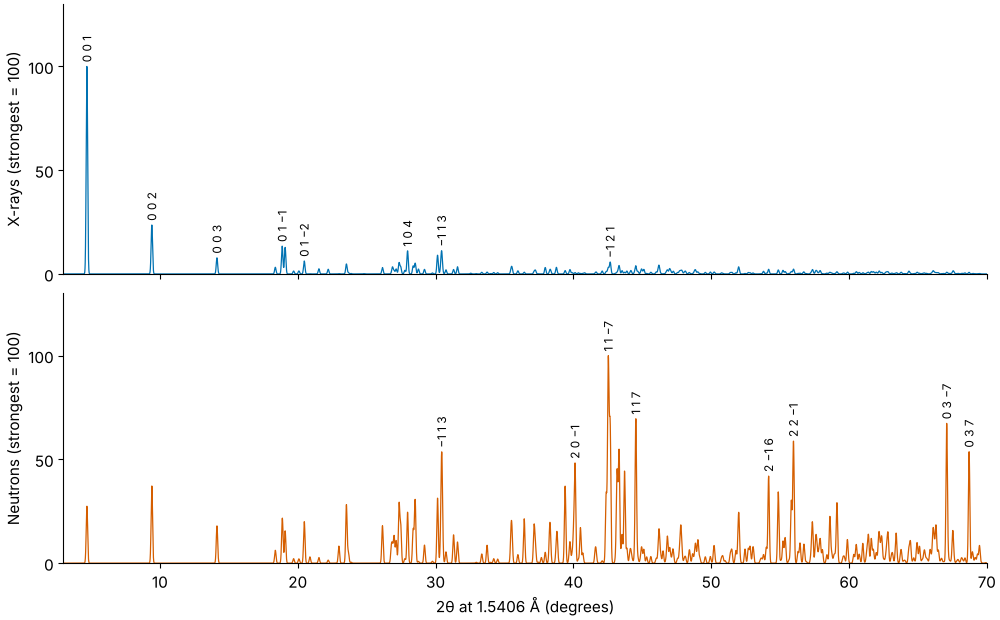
The calculated powder pattern of S10, for X-rays (top) and neutrons (bottom). Lines are given a full width of 0.12°, and some strong peaks are labelled, in the conventional cell of S10, by the reflection that adds the most at their top.

## Polymorph S10

DFT's static cell, in P1, has a = 4.482, b = 4.806 and c = 18.727 Å, with α = 91.4°, β = 92.2° and γ = 90.2°. The thermal strain comes from the learned potential's phonons in twelve strained cells. To first order it is the elastic compliance times Σ E·γ/V, where E is a mode's energy with its zero-point part, γ its Grüneisen tensor and V the volume. At 300 K that gives 0.52%, 0.42% and 0.36% along a, b and c. The cell then has a = 4.506, b = 4.826 and c = 18.795 Å, with α = 91.4°, β = 92.2° and γ = 90.3°, which is 1.3% larger in volume. The fractional coordinates are left as DFT's.

### Thermal motion

An atom of mass m has U = Σ E·e·e*/(m·ω²), averaged over the mesh's wave vectors and summed over the branches, where E is a mode's energy with its zero-point part and e the atom's part of its eigenvector. These come from the learned potential's harmonic phonons, on a mesh of 14×12×4. A finite mesh misses a little of the longest waves' motion. At 300 K the distinct sites have the following, in Å², with B = 8π²U for the mean.

| Element and Wyckoff letter | x | y | z | Least U | Middle | Greatest | Mean U | B |
| --- | --- | --- | --- | --- | --- | --- | --- | --- |
| Be a | 0.8993 | 0.9050 | 0.9381 | 0.0071 | 0.0080 | 0.0089 | 0.0080 | 0.63 |
| Be a | 0.4034 | 0.2494 | 0.9385 | 0.0064 | 0.0079 | 0.0099 | 0.0081 | 0.64 |
| F a | 0.1289 | 0.6915 | 0.2903 | 0.0057 | 0.0090 | 0.0127 | 0.0092 | 0.72 |
| F a | 0.6238 | 0.3344 | 0.2892 | 0.0054 | 0.0093 | 0.0110 | 0.0086 | 0.68 |
| F a | 0.9625 | 0.2381 | 0.7965 | 0.0056 | 0.0075 | 0.0115 | 0.0082 | 0.65 |
| F a | 0.4476 | 0.8765 | 0.7929 | 0.0053 | 0.0097 | 0.0120 | 0.0090 | 0.71 |
| F a | 0.1002 | 0.1803 | 0.2161 | 0.0053 | 0.0082 | 0.0119 | 0.0085 | 0.67 |
| F a | 0.6121 | 0.8233 | 0.2216 | 0.0051 | 0.0097 | 0.0130 | 0.0093 | 0.73 |
| F a | 0.4438 | 0.3746 | 0.7253 | 0.0051 | 0.0092 | 0.0115 | 0.0086 | 0.68 |
| F a | 0.9287 | 0.7341 | 0.7241 | 0.0050 | 0.0087 | 0.0129 | 0.0088 | 0.70 |
| F a | 0.6798 | 0.8756 | 0.3710 | 0.0057 | 0.0081 | 0.0155 | 0.0098 | 0.77 |
| F a | 0.9217 | 0.2259 | 0.6595 | 0.0050 | 0.0093 | 0.0133 | 0.0092 | 0.73 |
| F a | 0.3862 | 0.4188 | 0.5742 | 0.0059 | 0.0065 | 0.0128 | 0.0084 | 0.66 |
| F a | 0.8890 | 0.7473 | 0.5701 | 0.0052 | 0.0111 | 0.0186 | 0.0117 | 0.92 |
| F a | 0.1759 | 0.7339 | 0.4430 | 0.0049 | 0.0110 | 0.0191 | 0.0117 | 0.92 |
| F a | 0.6785 | 0.4078 | 0.4394 | 0.0056 | 0.0065 | 0.0131 | 0.0084 | 0.66 |
| F a | 0.4851 | 0.3997 | 0.8696 | 0.0054 | 0.0142 | 0.0169 | 0.0121 | 0.96 |
| F a | 0.5845 | 0.3243 | 0.1472 | 0.0064 | 0.0106 | 0.0149 | 0.0106 | 0.84 |
| F a | 0.4838 | 0.4306 | 0.0058 | 0.0060 | 0.0167 | 0.0256 | 0.0161 | 1.27 |
| F a | 0.0654 | 0.1880 | 0.9378 | 0.0056 | 0.0103 | 0.0133 | 0.0098 | 0.77 |
| F a | 0.9526 | 0.7339 | 0.8683 | 0.0061 | 0.0103 | 0.0142 | 0.0102 | 0.81 |
| F a | 0.1186 | 0.6725 | 0.1468 | 0.0055 | 0.0109 | 0.0178 | 0.0114 | 0.90 |
| F a | 0.3854 | 0.8993 | 0.6434 | 0.0057 | 0.0081 | 0.0154 | 0.0097 | 0.77 |
| F a | 0.1462 | 0.1971 | 0.3536 | 0.0051 | 0.0090 | 0.0137 | 0.0092 | 0.73 |
| F a | 0.0183 | 0.7486 | 0.0044 | 0.0066 | 0.0114 | 0.0244 | 0.0141 | 1.12 |
| F a | 0.5644 | 0.9658 | 0.9433 | 0.0072 | 0.0099 | 0.0211 | 0.0127 | 1.01 |
| Cr a | 0.1875 | 0.0534 | 0.7239 | 0.0042 | 0.0046 | 0.0048 | 0.0046 | 0.36 |
| Cr a | 0.8762 | 0.0125 | 0.2896 | 0.0043 | 0.0047 | 0.0051 | 0.0047 | 0.37 |
| Cr a | 0.3577 | 0.5005 | 0.2194 | 0.0044 | 0.0050 | 0.0056 | 0.0050 | 0.40 |
| Cr a | 0.7047 | 0.5574 | 0.7955 | 0.0042 | 0.0048 | 0.0053 | 0.0048 | 0.38 |
| Pt a | 0.0323 | 0.3912 | 0.5067 | 0.0037 | 0.0040 | 0.0051 | 0.0043 | 0.34 |
| Pt a | 0.8037 | 0.5392 | 0.0767 | 0.0050 | 0.0067 | 0.0085 | 0.0067 | 0.53 |
| Pt a | 0.6638 | 0.0887 | 0.5683 | 0.0037 | 0.0040 | 0.0047 | 0.0041 | 0.33 |
| Pt a | 0.4000 | 0.0779 | 0.4450 | 0.0037 | 0.0039 | 0.0048 | 0.0041 | 0.33 |

| T (K) | Mean U of Be | Mean U of F | Mean U of Cr | Mean U of Pt |
| --- | --- | --- | --- | --- |
| 0 | 0.0036 | 0.0035 | 0.0014 | 0.0008 |
| 100 | 0.0045 | 0.0048 | 0.0021 | 0.0018 |
| 200 | 0.0061 | 0.0073 | 0.0034 | 0.0033 |
| 300 | 0.0080 | 0.0102 | 0.0048 | 0.0048 |
| 400 | 0.0100 | 0.0133 | 0.0062 | 0.0064 |
| 600 | 0.0142 | 0.0195 | 0.0092 | 0.0095 |
| 900 | 0.0208 | 0.0289 | 0.0136 | 0.0143 |

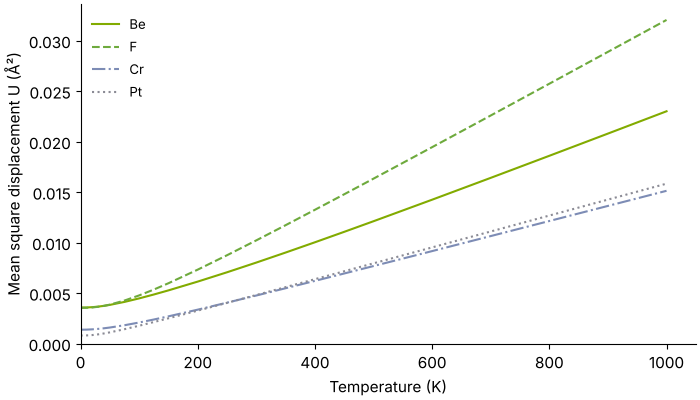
The harmonic mean square displacement along one direction in S10, averaged over directions and over each element's atoms. What remains at 0 K is zero-point motion.

### The strongest X-ray line, worked through

For 0 0 1, d = 18.7751 Å, so 2θ = 4.70° and sin θ/λ = 0.0266 per Å. Each element's sum is over its atoms in the calculated cell of 34, and holds their phases and thermal factors.

| Element | f (electrons) | Sum, real part | Imaginary part |
| --- | --- | --- | --- |
| Be | 3.91 | 1.851 | −0.756 |
| F | 8.95 | 0.439 | −0.793 |
| Cr | 23.80 | 0.064 | 0.005 |
| Pt | 77.65 | −1.963 | 0.344 |

Adding f times each sum gives |F| = 140.7 electrons. The line's strength is |F|² times the number of equivalent reflections, 2, times the Lorentz and polarisation factor (1 + cos²2θ)/(sin²θ·cos θ) = 1185.2. Neutrons have the same form without the factor 1 + cos²2θ.

### Lines

From 2θ = 3.1° to 70°, 288 distinct reflections reach 1% of the strongest for X-rays or for neutrons. These are the 150 strongest. Reflections that overlap are listed apart.

| h k l | d (Å) | 2θ (°) | Equivalents | X-ray F (electrons) | X-ray strength (strongest = 100) | Neutron F (fm) | Neutron strength (strongest = 100) |
| --- | --- | --- | --- | --- | --- | --- | --- |
| 0 0 1 | 18.7751 | 4.70 | 2 | 140.7 | 100.0 | 7.3 | 34.1 |
| 0 0 2 | 9.3875 | 9.41 | 2 | 137.2 | 23.6 | 16.9 | 46.3 |
| 0 0 3 | 6.2584 | 14.14 | 2 | 118.9 | 7.8 | 17.6 | 22.3 |
| 0 1 0 | 4.8244 | 18.38 | 2 | 99.8 | 3.2 | 13.3 | 7.7 |
| 0 1 −1 | 4.6998 | 18.87 | 2 | 174.5 | 9.3 | 15.0 | 9.3 |
| 0 0 4 | 4.6938 | 18.89 | 2 | 121.0 | 4.5 | 21.2 | 18.4 |
| 0 1 1 | 4.6459 | 19.09 | 2 | 207.4 | 12.8 | 22.0 | 19.4 |
| 0 1 −2 | 4.3333 | 20.48 | 2 | 145.5 | 5.4 | 25.9 | 23.4 |
| 0 1 −3 | 3.8659 | 22.99 | 2 | 26.9 | 0.1 | 19.1 | 10.2 |
| 0 1 3 | 3.7775 | 23.53 | 2 | 157.9 | 4.8 | 36.2 | 35.0 |
| 0 0 5 | 3.7550 | 23.68 | 2 | 57.9 | 0.6 | 15.9 | 6.7 |
| 0 1 −4 | 3.4052 | 26.15 | 2 | 141.5 | 3.1 | 32.1 | 22.4 |
| 0 1 4 | 3.3247 | 26.79 | 2 | 38.1 | 0.2 | 20.7 | 8.9 |
| 1 0 −4 | 3.3147 | 26.88 | 2 | 149.6 | 3.3 | 20.5 | 8.7 |
| 1 −1 0 | 3.3007 | 26.99 | 2 | 102.7 | 1.5 | 27.7 | 15.8 |
| 1 1 0 | 3.2826 | 27.14 | 2 | 129.4 | 2.4 | 25.6 | 13.4 |
| −1 1 1 | 3.2577 | 27.36 | 2 | 164.5 | 3.8 | 38.8 | 30.2 |
| 1 −1 1 | 3.2440 | 27.47 | 2 | 153.3 | 3.3 | 33.5 | 22.3 |
| 1 0 4 | 3.1874 | 27.97 | 2 | 288.5 | 11.1 | 39.9 | 30.5 |
| 1 1 −2 | 3.1428 | 28.38 | 2 | 170.7 | 3.8 | 32.4 | 19.7 |
| 0 0 6 | 3.1292 | 28.50 | 2 | 110.2 | 1.6 | 30.2 | 16.9 |
| −1 1 2 | 3.1259 | 28.53 | 2 | 171.8 | 3.8 | 35.0 | 22.7 |
| 1 1 2 | 3.0562 | 29.20 | 2 | 134.0 | 2.2 | 24.7 | 10.8 |
| 1 1 −3 | 2.9621 | 30.15 | 2 | 281.2 | 9.0 | 48.3 | 38.9 |
| 1 0 −5 | 2.9409 | 30.37 | 2 | 116.3 | 1.5 | 21.8 | 7.8 |
| −1 1 3 | 2.9345 | 30.44 | 2 | 289.0 | 9.3 | 54.7 | 49.0 |
| 0 1 5 | 2.9295 | 30.49 | 2 | 137.5 | 2.1 | 37.9 | 23.4 |
| 1 −1 3 | 2.9047 | 30.76 | 2 | 134.8 | 2.0 | 20.5 | 6.7 |
| 1 1 3 | 2.8548 | 31.31 | 2 | 142.7 | 2.1 | 33.1 | 17.0 |
| 1 0 5 | 2.8297 | 31.59 | 2 | 183.1 | 3.5 | 28.8 | 12.7 |
| 0 1 −6 | 2.6545 | 33.74 | 2 | 99.9 | 0.9 | 28.2 | 10.7 |
| 1 1 −5 | 2.5282 | 35.48 | 2 | 149.5 | 1.8 | 36.4 | 16.3 |
| 1 0 6 | 2.5236 | 35.55 | 2 | 184.2 | 2.7 | 35.5 | 15.5 |
| −1 1 5 | 2.4944 | 35.98 | 2 | 138.5 | 1.5 | 20.6 | 5.1 |
| 1 −1 5 | 2.4640 | 36.43 | 2 | 105.4 | 0.8 | 47.6 | 26.6 |
| 1 1 5 | 2.4182 | 37.15 | 2 | 122.2 | 1.1 | 43.6 | 21.5 |
| 0 2 0 | 2.4122 | 37.25 | 2 | 153.4 | 1.7 | 30.1 | 10.2 |
| 0 1 −7 | 2.3684 | 37.96 | 2 | 211.7 | 3.1 | 24.4 | 6.5 |
| 0 2 −2 | 2.3499 | 38.27 | 2 | 93.4 | 0.6 | 33.2 | 11.8 |
| 0 0 8 | 2.3469 | 38.32 | 2 | 145.9 | 1.4 | 37.8 | 15.3 |
| 0 1 7 | 2.3208 | 38.77 | 2 | 210.8 | 2.9 | 28.1 | 8.3 |
| 1 1 −6 | 2.3174 | 38.83 | 2 | 41.9 | 0.1 | 35.7 | 13.3 |
| −1 1 6 | 2.2850 | 39.40 | 2 | 160.0 | 1.6 | 67.4 | 46.2 |
| 1 0 7 | 2.2656 | 39.75 | 2 | 181.9 | 2.1 | 34.6 | 12.0 |
| 1 −1 6 | 2.2570 | 39.91 | 2 | 99.9 | 0.6 | 22.9 | 5.2 |
| 2 0 0 | 2.2511 | 40.02 | 2 | 23.3 | 0.0 | 42.5 | 17.9 |
| 2 0 −1 | 2.2455 | 40.12 | 2 | 102.8 | 0.6 | 76.5 | 57.6 |
| 2 0 1 | 2.2248 | 40.51 | 2 | 63.3 | 0.2 | 46.9 | 21.3 |
| 1 1 6 | 2.2159 | 40.68 | 2 | 69.3 | 0.3 | 25.1 | 6.1 |
| 2 0 2 | 2.1699 | 41.59 | 2 | 70.1 | 0.3 | 26.5 | 6.5 |
| 0 2 −4 | 2.1667 | 41.65 | 2 | 121.9 | 0.8 | 24.4 | 5.5 |
| 1 −2 0 | 2.1312 | 42.38 | 2 | 102.0 | 0.6 | 62.3 | 34.7 |
| 0 1 −8 | 2.1306 | 42.39 | 2 | 103.7 | 0.6 | 25.5 | 5.8 |
| 1 1 −7 | 2.1242 | 42.52 | 2 | 223.1 | 2.7 | 106.1 | 100.0 |
| 1 2 0 | 2.1214 | 42.58 | 2 | 107.0 | 0.6 | 64.1 | 36.4 |
| 1 −2 1 | 2.1182 | 42.65 | 2 | 122.0 | 0.8 | 28.2 | 7.0 |
| 1 2 −1 | 2.1173 | 42.67 | 2 | 115.6 | 0.7 | 24.0 | 5.1 |
| −1 2 1 | 2.1169 | 42.68 | 2 | 260.9 | 3.6 | 85.2 | 64.1 |
| −1 1 7 | 2.0942 | 43.16 | 2 | 84.2 | 0.4 | 71.8 | 44.7 |
| 2 0 3 | 2.0923 | 43.20 | 2 | 78.0 | 0.3 | 32.5 | 9.1 |
| 0 1 8 | 2.0908 | 43.24 | 2 | 101.9 | 0.5 | 31.6 | 8.6 |
| 1 2 −2 | 2.0870 | 43.32 | 2 | 271.3 | 3.8 | 85.4 | 62.7 |
| −1 2 2 | 2.0771 | 43.54 | 2 | 175.4 | 1.6 | 41.7 | 14.8 |
| 1 −1 7 | 2.0691 | 43.71 | 2 | 127.7 | 0.8 | 80.7 | 55.1 |
| 2 0 −4 | 2.0615 | 43.88 | 2 | 166.8 | 1.4 | 32.4 | 8.8 |
| 1 0 8 | 2.0485 | 44.18 | 2 | 178.9 | 1.6 | 26.7 | 5.9 |
| 1 1 7 | 2.0328 | 44.54 | 2 | 238.8 | 2.8 | 99.7 | 81.4 |
| −1 2 3 | 2.0158 | 44.93 | 2 | 171.7 | 1.4 | 25.5 | 5.2 |
| 2 1 1 | 2.0140 | 44.97 | 2 | 156.6 | 1.2 | 25.3 | 5.1 |
| 2 0 −5 | 1.9650 | 46.16 | 2 | 197.1 | 1.7 | 27.5 | 5.8 |
| 1 2 −4 | 1.9624 | 46.22 | 2 | 234.2 | 2.4 | 41.9 | 13.5 |
| 1 1 −8 | 1.9510 | 46.51 | 2 | 37.0 | 0.1 | 31.1 | 7.3 |
| −1 2 4 | 1.9386 | 46.82 | 2 | 206.5 | 1.8 | 45.9 | 15.8 |
| 0 2 −6 | 1.9329 | 46.97 | 2 | 194.5 | 1.6 | 25.8 | 5.0 |
| −1 1 8 | 1.9239 | 47.20 | 2 | 75.7 | 0.2 | 28.3 | 5.9 |
| 1 2 4 | 1.9051 | 47.70 | 2 | 172.4 | 1.2 | 28.7 | 6.0 |
| 1 −1 8 | 1.9016 | 47.79 | 2 | 170.2 | 1.2 | 51.7 | 19.4 |
| 1 1 8 | 1.8699 | 48.65 | 2 | 72.6 | 0.2 | 28.0 | 5.5 |
| 2 0 −6 | 1.8623 | 48.87 | 2 | 203.7 | 1.6 | 39.3 | 10.8 |
| 2 −1 4 | 1.8570 | 49.01 | 2 | 142.5 | 0.8 | 33.0 | 7.6 |
| 1 −2 5 | 1.8555 | 49.06 | 2 | 87.8 | 0.3 | 33.2 | 7.6 |
| −2 1 5 | 1.8149 | 50.23 | 2 | 100.9 | 0.4 | 29.4 | 5.8 |
| 2 −1 5 | 1.7766 | 51.39 | 2 | 135.2 | 0.6 | 28.9 | 5.4 |
| −1 1 9 | 1.7733 | 51.49 | 2 | 89.8 | 0.3 | 30.0 | 5.8 |
| 0 1 −10 | 1.7640 | 51.78 | 2 | 112.3 | 0.4 | 28.3 | 5.1 |
| 1 0 −10 | 1.7575 | 51.99 | 2 | 270.6 | 2.5 | 51.7 | 16.8 |
| 2 1 5 | 1.7564 | 52.02 | 2 | 151.6 | 0.8 | 44.6 | 12.5 |
| 2 1 −6 | 1.7430 | 52.45 | 2 | 85.8 | 0.2 | 36.8 | 8.4 |
| 0 1 10 | 1.7357 | 52.69 | 2 | 144.7 | 0.7 | 37.3 | 8.6 |
| −2 1 6 | 1.7317 | 52.82 | 2 | 132.8 | 0.6 | 40.0 | 9.8 |
| 1 2 6 | 1.7246 | 53.06 | 2 | 85.8 | 0.2 | 32.5 | 6.5 |
| 0 2 −8 | 1.7026 | 53.80 | 2 | 200.7 | 1.3 | 29.3 | 5.1 |
| 1 2 −7 | 1.6968 | 54.00 | 2 | 108.3 | 0.4 | 39.7 | 9.3 |
| 2 −1 6 | 1.6918 | 54.17 | 2 | 265.4 | 2.2 | 93.3 | 51.3 |
| 2 1 6 | 1.6719 | 54.87 | 2 | 244.9 | 1.8 | 85.0 | 41.8 |
| 0 2 8 | 1.6624 | 55.21 | 2 | 229.6 | 1.6 | 40.5 | 9.4 |
| 2 1 −7 | 1.6583 | 55.36 | 2 | 147.1 | 0.6 | 44.6 | 11.3 |
| −2 1 7 | 1.6462 | 55.80 | 2 | 106.9 | 0.3 | 33.0 | 6.1 |
| −2 2 1 | 1.6458 | 55.82 | 2 | 172.8 | 0.9 | 74.1 | 30.9 |
| 2 −2 1 | 1.6422 | 55.95 | 2 | 142.6 | 0.6 | 60.0 | 20.2 |
| 2 2 −1 | 1.6414 | 55.98 | 2 | 151.8 | 0.7 | 72.2 | 29.2 |
| 2 2 0 | 1.6413 | 55.98 | 2 | 169.2 | 0.8 | 61.5 | 21.2 |
| −1 1 10 | 1.6407 | 56.00 | 2 | 115.4 | 0.4 | 32.9 | 6.1 |
| 1 2 7 | 1.6328 | 56.30 | 2 | 94.6 | 0.3 | 34.9 | 6.8 |
| 2 2 1 | 1.6287 | 56.45 | 2 | 87.8 | 0.2 | 34.2 | 6.5 |
| 0 1 −11 | 1.6213 | 56.73 | 2 | 153.3 | 0.7 | 42.4 | 9.9 |
| 0 3 −1 | 1.6056 | 57.34 | 2 | 201.6 | 1.1 | 49.7 | 13.3 |
| 2 2 2 | 1.6046 | 57.38 | 2 | 181.0 | 0.9 | 31.4 | 5.3 |
| 0 3 1 | 1.5990 | 57.60 | 2 | 215.0 | 1.2 | 48.5 | 12.6 |
| 0 2 −9 | 1.5969 | 57.68 | 2 | 163.8 | 0.7 | 34.4 | 6.3 |
| 2 0 8 | 1.5937 | 57.81 | 2 | 126.3 | 0.4 | 35.0 | 6.5 |
| 2 −2 3 | 1.5909 | 57.92 | 2 | 186.7 | 0.9 | 42.2 | 9.4 |
| 2 1 7 | 1.5871 | 58.07 | 2 | 74.0 | 0.1 | 38.9 | 8.0 |
| 2 1 −8 | 1.5736 | 58.62 | 2 | 166.6 | 0.7 | 72.9 | 27.7 |
| 2 2 3 | 1.5704 | 58.75 | 2 | 109.6 | 0.3 | 32.0 | 5.3 |
| −2 1 8 | 1.5613 | 59.13 | 2 | 181.8 | 0.8 | 82.4 | 34.9 |
| 1 2 8 | 1.5437 | 59.87 | 2 | 88.0 | 0.2 | 38.7 | 7.6 |
| 1 1 −11 | 1.5429 | 59.90 | 2 | 170.6 | 0.7 | 38.3 | 7.4 |
| 0 3 −4 | 1.5326 | 60.34 | 2 | 113.6 | 0.3 | 32.2 | 5.2 |
| 2 2 4 | 1.5281 | 60.54 | 2 | 197.0 | 0.9 | 40.3 | 8.1 |
| 1 2 −9 | 1.5177 | 61.00 | 2 | 81.3 | 0.2 | 38.8 | 7.4 |
| 1 −1 11 | 1.5085 | 61.41 | 2 | 183.1 | 0.8 | 57.3 | 15.9 |
| 2 −2 5 | 1.5040 | 61.62 | 2 | 219.8 | 1.1 | 53.1 | 13.6 |
| 1 0 −12 | 1.4962 | 61.97 | 2 | 174.7 | 0.7 | 34.5 | 5.7 |
| 1 −2 9 | 1.4927 | 62.13 | 2 | 111.8 | 0.3 | 43.0 | 8.8 |
| 3 0 1 | 1.4913 | 62.20 | 2 | 189.5 | 0.8 | 39.5 | 7.4 |
| −1 2 9 | 1.4888 | 62.31 | 2 | 90.3 | 0.2 | 41.4 | 8.2 |
| 1 1 11 | 1.4873 | 62.39 | 2 | 173.2 | 0.7 | 51.2 | 12.4 |
| 2 2 5 | 1.4797 | 62.74 | 2 | 164.5 | 0.6 | 38.1 | 6.8 |
| 0 1 12 | 1.4779 | 62.83 | 2 | 121.1 | 0.3 | 44.0 | 9.1 |
| 1 −3 3 | 1.4776 | 62.84 | 2 | 163.3 | 0.6 | 39.4 | 7.3 |
| 0 3 5 | 1.4657 | 63.41 | 2 | 55.2 | 0.1 | 56.6 | 14.8 |
| 1 3 3 | 1.4577 | 63.80 | 2 | 178.8 | 0.7 | 35.0 | 5.6 |
| 3 0 3 | 1.4466 | 64.35 | 2 | 234.3 | 1.2 | 40.8 | 7.5 |
| 0 3 −6 | 1.4444 | 64.46 | 2 | 90.4 | 0.2 | 50.5 | 11.6 |
| 3 −1 0 | 1.4353 | 64.92 | 2 | 126.9 | 0.3 | 42.3 | 8.0 |
| 3 1 −1 | 1.4315 | 65.11 | 2 | 130.1 | 0.3 | 44.6 | 8.9 |
| 0 3 6 | 1.4166 | 65.88 | 2 | 62.3 | 0.1 | 41.8 | 7.7 |
| 3 −1 2 | 1.4124 | 66.10 | 2 | 190.0 | 0.7 | 52.1 | 11.8 |
| 1 −2 10 | 1.4106 | 66.20 | 2 | 105.5 | 0.2 | 38.4 | 6.4 |
| 3 1 −3 | 1.4085 | 66.31 | 2 | 94.2 | 0.2 | 54.4 | 12.9 |
| −3 1 3 | 1.4083 | 66.32 | 2 | 47.1 | 0.0 | 41.2 | 7.4 |
| 3 1 2 | 1.4052 | 66.49 | 2 | 167.3 | 0.6 | 41.6 | 7.5 |
| 0 3 −7 | 1.3940 | 67.09 | 2 | 194.0 | 0.7 | 138.0 | 81.5 |
| 0 1 −13 | 1.3928 | 67.16 | 2 | 105.6 | 0.2 | 35.9 | 5.5 |
| 3 1 −4 | 1.3859 | 67.53 | 2 | 187.6 | 0.7 | 54.8 | 12.8 |
| 0 3 7 | 1.3649 | 68.72 | 2 | 185.8 | 0.6 | 126.9 | 66.7 |
| 3 −1 4 | 1.3610 | 68.94 | 2 | 68.5 | 0.1 | 36.3 | 5.4 |
| −3 1 5 | 1.3544 | 69.32 | 2 | 77.4 | 0.1 | 35.9 | 5.3 |
| 3 1 4 | 1.3519 | 69.47 | 2 | 116.8 | 0.2 | 50.8 | 10.5 |

## Limits

Texture, absorption, anomalous scattering and diffuse scattering are left out. The neutron pattern is the nuclei's alone, with no magnetic lines. No separate long-range electric term is added to the phonons, so the splitting of longitudinal from transverse optical modes is missing at Γ and rough near it.
